# Compression and biaxial strain: Sc5Sb2H21, polymorph S11

The nominal charges in Sc5Sb2H21 are Sc +3, Sb +3 and H -1.

## Compression and biaxial strain of Sc5Sb2H21, polymorph S11

The elastic constants hold for small strains. These calculations go further, to see how the crystal stiffens under pressure, which of its bonds give way, and what it would cost to hold it to a substrate.

### The set-up

The settings and the unstrained structure are those of the elastic constants: VASP with plane waves up to 600 eV and r²SCAN+rVV10, in a cell of 56 atoms with a 7×7×3 k-mesh. In this calculation the cell at rest has no gap, so every cell's levels are filled by linear tetrahedra, whether or not its distortion opens one. There is no spin polarisation or spin–orbit coupling. Normal stresses first have the finite basis's offset taken off, which the strained cells put at 0.663 GPa, with tension positive, times the unstrained volume over the cell's own. The unstrained cell keeps a stress of -0.038 -0.022 0.035 0.016 0.030 0.005 GPa, with tension positive and in the order xx, yy, zz, yz, xz, xy. All pressures, stresses and energies here are counted from the unstrained cell's. A relaxation starts from a guess in the open learned potential PET-OMat, as far as that stays near the start, and DFT takes it to forces under 10 meV/Å, or 20 after eight points. One that doesn't get there may end by repeating its best geometry. For each point the listings have VASP's last cycle, its energy in eV and its stress, and then the largest force. The stress is in kbar, in the order xx, yy, zz, xy, yz, zx, and is positive in compression, so a tenth of the mean of the first three is a pressure in GPa. The unstrained cell's last point was:

```
DAV:  14    -0.400961560280E+03   -0.28511E-07   -0.71366E-08 14556   0.562E-03
   1 F= -.40096156E+03 E0= -.40096156E+03  d E =0.000000E+00
  in kB      -6.25717    -6.41236    -6.98618    -0.04614    -0.15984    -0.29950
```

The last point's cell, and its atoms' positions in Å and forces in eV/Å, follow. The atoms are in the order 42 H, 10 Sc and 4 Sb.

```
  volume of cell :      635.12
      direct lattice vectors                 reciprocal lattice vectors
     5.954815000  0.002710500 -0.141164200     0.168200921 -0.000097606  0.011370458
     0.000947400  6.573158900  0.042410300     0.000281186  0.152038448  0.014780733
    -1.098883400 -1.576970000 16.242026600     0.001461149 -0.000397843  0.061628901

 POSITION                                       TOTAL-FORCE (eV/Angst)
 -----------------------------------------------------------------------------------
      1.72348      2.64120     10.68942         0.000449     -0.000020      0.000138
      4.35832     -0.65827      9.87784        -0.000394     -0.000107      0.000265
      4.36632      2.62268      9.88112        -0.000258     -0.000082      0.000108
      5.08879      0.77752     11.95714         0.003234      0.004558      0.005836
      3.28164     -0.64941      7.83547        -0.000632     -0.000026     -0.000768
     -0.14050      4.55640     12.59808        -0.003753     -0.000226     -0.001918
      5.54555      5.95180      3.52627         0.000723      0.000044      0.000687
      3.48812      2.66404      3.89239         0.000931     -0.000441     -0.000395
     -0.58512      1.13987     12.68477        -0.002204     -0.004938     -0.006166
      1.90241      2.67799      1.04385        -0.000083      0.001687      0.000477
      4.35346      1.00032      6.84470         0.000343     -0.000539     -0.000165
      5.30621      2.63945      7.81848         0.000024     -0.000165      0.000189
      2.60494     -0.46092     13.70420        -0.000537      0.002360     -0.001337
      0.48747      4.64980     12.98613         0.004134      0.001046      0.002503
      2.34893      4.26788      9.10077         0.000326      0.000164      0.000060
      4.47442      1.01238      4.93281         0.000920     -0.000194     -0.000176
      2.53502      4.31254      2.87848         0.000090     -0.000241     -0.000707
      3.48915      5.94899      3.91100        -0.000782      0.000218      0.001446
      1.42913      2.40144     13.33127         0.001328     -0.002390      0.004404
      2.53431      1.02561      2.86327        -0.000317     -0.000639     -0.000268
      0.96812      2.56431     10.69274        -0.000360     -0.000166     -0.000300
      1.78759     -0.65122     10.64337        -0.000016     -0.000102      0.000280
      0.36165      4.27472      9.12493         0.000294      0.000141     -0.000223
      0.36250      0.98544      9.10104         0.000170     -0.000392      0.000259
      3.30026      3.96976     12.45800         0.000870     -0.000698      0.000778
      4.35387      4.28827      6.86894         0.000494      0.000257      0.000004
     -0.46918      2.77068     15.34665        -0.001363      0.000551     -0.000746
      0.49096      4.31394      2.45384         0.000502     -0.000405      0.000211
     -0.38046     -0.48032     15.49338        -0.000493      0.000368     -0.000114
      3.61583      3.55373     11.92571         0.000190     -0.000366      0.000166
      1.90028      5.96515      1.06014         0.000212      0.007625      0.000081
      3.28144      2.63852      7.85333         0.000594     -0.000133      0.000422
      2.34978      0.98898      9.06949         0.000391     -0.000453      0.000461
      1.73558      2.06385     13.92027        -0.001697      0.001856     -0.003104
      4.76584      2.79978     15.00931         0.002263     -0.000557      0.001101
      5.30650     -0.64828      7.80295         0.000481     -0.000094     -0.000089
      4.47532      4.30030      4.95163         0.000621     -0.000111      0.000066
      5.54403      2.66673      3.51049        -0.000123     -0.000597     -0.000268
      0.49089      1.02972      2.43360        -0.000332     -0.000144      0.000226
      2.89584     -0.25475     13.04961         0.002225     -0.001793      0.000336
      4.91620     -0.44874     15.00159         0.000918     -0.000445      0.000351
      1.02904     -0.64727     10.67955         0.000034     -0.000176     -0.000217
      4.50054      1.02465      3.02727         0.000782      0.001788      0.002199
      1.53976      5.95358      3.22875         0.000089      0.000941     -0.000792
      4.32994      0.98920      8.70558        -0.001630      0.000627     -0.000367
      4.02694      5.93612      5.94133        -0.003739      0.000072     -0.000062
      1.32507      2.63377      8.40456        -0.000935     -0.001650     -0.002751
      4.50081      4.31253      3.04449        -0.000623      0.000119     -0.003540
      1.53976      2.66701      3.21046        -0.001420      0.002085     -0.001682
      4.32975      4.27648      8.73191        -0.001489     -0.000596     -0.000889
      4.02845      2.65085      5.92005        -0.001356      0.000811     -0.001546
      1.32708     -0.65289      8.38583        -0.001156     -0.000805      0.002605
      3.60466      5.97676      0.60099        -0.000940     -0.008101      0.001399
      1.41994      1.00712      5.82703         0.002412     -0.005639      0.001015
      3.60963      2.67497      0.59745        -0.001237      0.001572     -0.000956
      1.42065      4.29416      5.84847         0.001824      0.004542      0.001471
 -----------------------------------------------------------------------------------
    total drift:                               -0.005366     -0.002842      0.002708
```

### As a strained film

The (0 0 1) planes are the lattice's most widely spaced, with the normal (0.02, -0.01, 1.00), and are the one orientation tried for a film. That plane is stretched or squeezed equally in all directions, as a substrate would hold it, with a positive misfit for a stretch, while the atoms, the thickness and the tilt of the cell's third axis relax. The cell is bulk crystal, with no surface or interface.

At a misfit of -2.0% the points were:

```
point 1
DAV:  16    -0.400681476224E+03    0.27385E-05   -0.77609E-06 29340   0.526E-02
   1 F= -.40068148E+03 E0= -.40068148E+03  d E =0.000000E+00
  in kB      30.24909    28.75268     2.81850     0.01101     0.20525    -0.37300
  largest force 509.2 meV/Å
point 2
DAV:  10    -0.400742306431E+03    0.36406E-06   -0.14272E-05 37524   0.388E-02
   1 F= -.40074231E+03 E0= -.40074231E+03  d E =0.000000E+00
  in kB      18.71885    23.22235    -7.01880     0.17586     0.04089    -0.74109
  largest force 58.9 meV/Å
point 3
DAV:  10    -0.400721544211E+03    0.64783E-06   -0.45636E-06 28608   0.417E-02
   1 F= -.40072154E+03 E0= -.40072154E+03  d E =0.000000E+00
  in kB      16.57246    22.94487    -8.12565    -0.93425     0.20134    -0.70312
  largest force 231.0 meV/Å
point 4
DAV:   9    -0.400744705294E+03    0.54119E-07   -0.11777E-05 37332   0.606E-02
   1 F= -.40074471E+03 E0= -.40074471E+03  d E =0.000000E+00
  in kB      18.06831    23.45598    -7.13084     0.06411     0.05857    -0.91708
  largest force 23.8 meV/Å
point 5
DAV:   9    -0.400743908266E+03   -0.21332E-06   -0.45757E-06 27684   0.276E-02
   1 F= -.40074391E+03 E0= -.40074391E+03  d E =0.000000E+00
  in kB      17.84017    23.41042    -7.03215    -0.17306     0.06029    -1.00415
  largest force 40.9 meV/Å
point 6
DAV:   8    -0.400745333073E+03    0.61678E-06   -0.88142E-06 30012   0.585E-02
   1 F= -.40074533E+03 E0= -.40074533E+03  d E =0.000000E+00
  in kB      18.04980    23.37110    -7.15843     0.02398     0.07582    -0.85285
  largest force 13.5 meV/Å
point 7
DAV:   8    -0.400745268450E+03    0.14295E-05   -0.10423E-05 30216   0.542E-02
   1 F= -.40074527E+03 E0= -.40074527E+03  d E =0.000000E+00
  in kB      18.03067    23.42983    -6.76662    -0.02057     0.11509    -0.83336
  largest force 19.1 meV/Å
point 8
DAV:   8    -0.400745377011E+03    0.82628E-06   -0.46176E-06 27480   0.284E-02
   1 F= -.40074538E+03 E0= -.40074538E+03  d E =0.000000E+00
  in kB      17.80910    23.29668    -7.10478    -0.04693     0.03395    -0.83936
  largest force 19.6 meV/Å
point 9
DAV:   8    -0.400745466481E+03    0.34608E-06   -0.35140E-06 28308   0.279E-02
   1 F= -.40074547E+03 E0= -.40074547E+03  d E =0.000000E+00
  in kB      17.83124    23.24811    -7.27195    -0.02017    -0.02080    -0.88142
  largest force 22.9 meV/Å
point 10
DAV:   8    -0.400745596271E+03    0.73287E-06   -0.69987E-06 29052   0.373E-02
   1 F= -.40074560E+03 E0= -.40074560E+03  d E =0.000000E+00
  in kB      17.85482    23.24138    -7.19325    -0.01266     0.01303    -0.87758
  largest force 19.2 meV/Å
```

The last point's cell, positions and forces are:

```
  volume of cell :      617.44
      direct lattice vectors                 reciprocal lattice vectors
     5.835925561  0.002599976 -0.129615841     0.171593479 -0.000108929  0.010851213
     0.001073685  6.441656169  0.047685779     0.000252680  0.155132282  0.014488692
    -1.040352160 -1.533358252 16.436007378     0.001352469 -0.000450944  0.060885564

 POSITION                                       TOTAL-FORCE (eV/Angst)
 -----------------------------------------------------------------------------------
      1.72704      2.57611     10.81225        -0.006729     -0.001438     -0.003272
      4.28151     -0.64462      9.99300        -0.001872      0.000266      0.001475
      4.28560      2.56806      9.99962        -0.000987     -0.000217      0.001939
      4.98881      0.83611     12.08151         0.006046      0.010639      0.014804
      3.23698     -0.63527      7.91436        -0.000837      0.000208      0.000320
     -0.10987      4.47804     12.75813         0.004066     -0.000258      0.004127
      5.43552      5.83801      3.62863        -0.000822     -0.000323      0.000212
      3.41498      2.61565      3.96211        -0.000531     -0.000199      0.000577
     -0.55569      1.13978     12.82583        -0.007308     -0.010259     -0.012607
      1.82389      2.63962      1.08186         0.000730     -0.002284     -0.000272
      4.30474      0.98275      6.93981         0.000056      0.000075      0.000580
      5.22491      2.58828      7.92858        -0.000550      0.000377      0.000475
      2.59458     -0.49768     13.94043         0.000977     -0.000362     -0.002237
      0.51975      4.58628     13.13975        -0.005144      0.000521     -0.002406
      2.32225      4.18282      9.22550         0.000020      0.000158      0.000961
      4.39410      0.99699      4.98561         0.000163     -0.000057      0.000101
      2.48251      4.23292      2.90573        -0.000687     -0.000173      0.000044
      3.41528      5.83502      3.98446        -0.000438     -0.000132     -0.000063
      1.46919      2.36429     13.53075         0.001583     -0.001011      0.000678
      2.48196      1.01185      2.88567        -0.001229     -0.000125      0.000188
      0.96986      2.51563     10.81458         0.005701      0.001470      0.004084
      1.79875     -0.64055     10.76152        -0.004585      0.000417      0.002203
      0.37928      4.18892      9.26449        -0.000370      0.000016     -0.000338
      0.37955      0.96528      9.23605        -0.000975      0.000134      0.000690
      3.26394      3.88664     12.56811         0.001340     -0.002430     -0.003787
      4.30460      4.20469      6.96782        -0.000264     -0.000083     -0.000162
     -0.42581      2.74302     15.50919        -0.003983      0.000742     -0.001343
      0.47533      4.23471      2.48042         0.000309     -0.000232      0.001049
     -0.30691     -0.44024     15.66097        -0.003288      0.000958     -0.001152
      3.58045      3.49404     12.01885        -0.002523      0.003754      0.003962
      1.82171      5.85653      1.10098        -0.001341      0.002174      0.000059
      3.23674      2.58779      7.93537        -0.001018      0.000164      0.000232
      2.32274      0.96992      9.18998        -0.000091      0.000139      0.001045
      1.76836      2.02847     14.12439        -0.001131      0.000740     -0.000992
      4.69185      2.77171     15.17777         0.003442      0.000054      0.002433
      5.22629     -0.63450      7.90912        -0.000867     -0.000069      0.000131
      4.39495      4.21844      5.00732        -0.000010      0.000052      0.000687
      5.43409      2.61838      3.60782        -0.000653     -0.000205      0.000543
      0.47472      1.01588      2.45715        -0.000173     -0.000392      0.001015
      2.89059     -0.28516     13.29012        -0.001642      0.000394      0.002912
     -0.95669     -0.41988     15.29452         0.001421     -0.000569      0.003026
      1.04014     -0.63292     10.80334         0.003992      0.000813     -0.001574
      4.40946      1.01034      3.08636         0.000773     -0.001611     -0.007192
      1.50476      5.84044      3.28611        -0.002370     -0.001772     -0.001104
      4.26420      0.97009      8.80241         0.002173      0.001857      0.000334
      3.98335      5.82065      6.02164        -0.001805      0.001490     -0.002071
      1.32168      2.58210      8.51951         0.004815      0.002177      0.003971
      4.41006      4.23198      3.10659        -0.000987     -0.000007     -0.002372
      1.50458      2.61974      3.26506        -0.001898     -0.003532     -0.001090
      4.26426      4.19183      8.83314         0.001783      0.001863      0.000698
      3.98354      2.60137      5.99786        -0.001796      0.000917     -0.001846
      1.32407     -0.63873      8.49941         0.005080     -0.000472      0.002892
      3.52551      5.86226      0.64237         0.011376     -0.010508     -0.004347
      1.38064      0.98936      5.90527        -0.002661      0.004923     -0.002192
      3.53055      2.63296      0.63442         0.007684      0.001132     -0.001897
      1.38112      4.21224      5.92942        -0.001964      0.000096     -0.004130
 -----------------------------------------------------------------------------------
    total drift:                                0.025561     -0.003623     -0.031024
```

At a misfit of +2.0% the points were:

```
point 1
DAV:  12    -0.400716461680E+03   -0.22272E-05   -0.11797E-05 27700   0.309E-02
   1 F= -.40071646E+03 E0= -.40071646E+03  d E =0.000000E+00
  in kB     -36.41415   -36.03843   -15.27786    -0.08360    -0.47318    -0.30158
  largest force 462.3 meV/Å
point 2
DAV:  10    -0.400772572658E+03   -0.98683E-06   -0.91162E-06 34548   0.322E-02
   1 F= -.40077257E+03 E0= -.40077257E+03  d E =0.000000E+00
  in kB     -26.30605   -32.50687    -6.11448    -0.02139    -0.35414     0.44538
  largest force 38.9 meV/Å
point 3
DAV:   8    -0.400773876452E+03   -0.16648E-05   -0.24276E-05 41472   0.562E-02
   1 F= -.40077388E+03 E0= -.40077388E+03  d E =0.000000E+00
  in kB     -26.77093   -32.85530    -6.97931    -0.05430    -0.32506     0.38165
  largest force 52.1 meV/Å
point 4
DAV:   8    -0.400773762583E+03    0.13458E-05   -0.11184E-05 36948   0.379E-02
   1 F= -.40077376E+03 E0= -.40077376E+03  d E =0.000000E+00
  in kB     -27.11542   -33.03259    -7.39795    -0.06132    -0.31938     0.22743
  largest force 67.0 meV/Å
point 5
DAV:   8    -0.400774449195E+03    0.66222E-06   -0.31203E-06 26988   0.292E-02
   1 F= -.40077445E+03 E0= -.40077445E+03  d E =0.000000E+00
  in kB     -26.81516   -32.87296    -6.86588    -0.04035    -0.33553     0.26404
  largest force 15.6 meV/Å
point 6
DAV:   8    -0.400774779945E+03   -0.56842E-06   -0.26858E-06 25224   0.280E-02
   1 F= -.40077478E+03 E0= -.40077478E+03  d E =0.000000E+00
  in kB     -26.82082   -32.95457    -7.06131    -0.04656    -0.34588     0.19649
  largest force 20.1 meV/Å
point 7
DAV:   6    -0.400775021904E+03    0.12733E-05   -0.42361E-06 28776   0.302E-02
   1 F= -.40077502E+03 E0= -.40077502E+03  d E =0.000000E+00
  in kB     -26.76095   -32.86341    -6.92726    -0.05436    -0.32508     0.18163
  largest force 32.6 meV/Å
point 8
DAV:   8    -0.400775347151E+03    0.56174E-06   -0.16338E-06 23292   0.266E-02
   1 F= -.40077535E+03 E0= -.40077535E+03  d E =0.000000E+00
  in kB     -26.75664   -32.90169    -6.83760    -0.04677    -0.31082     0.16136
  largest force 16.6 meV/Å
point 9
DAV:   8    -0.400776010068E+03    0.57015E-06   -0.27209E-06 25608   0.291E-02
   1 F= -.40077601E+03 E0= -.40077601E+03  d E =0.000000E+00
  in kB     -26.71610   -32.87861    -6.86049    -0.05621    -0.29136     0.19884
  largest force 22.3 meV/Å
point 10
DAV:   8    -0.400776542397E+03    0.47926E-06   -0.57595E-06 31080   0.277E-02
   1 F= -.40077654E+03 E0= -.40077654E+03  d E =0.000000E+00
  in kB     -26.76018   -32.94924    -7.01550    -0.11168    -0.36577     0.18381
  largest force 103.9 meV/Å
point 11
DAV:   8    -0.400776830994E+03   -0.17313E-06   -0.20823E-05 37092   0.529E-02
   1 F= -.40077683E+03 E0= -.40077683E+03  d E =0.000000E+00
  in kB     -26.65835   -32.92409    -6.50485    -0.06426    -0.36766    -0.00811
  largest force 167.2 meV/Å
point 12
DAV:   8    -0.400776914309E+03   -0.16586E-05   -0.11764E-05 35868   0.324E-02
   1 F= -.40077691E+03 E0= -.40077691E+03  d E =0.000000E+00
  in kB     -26.48697   -32.75778    -6.65717    -0.03275    -0.24375     0.28396
  largest force 98.3 meV/Å
point 13
DAV:   8    -0.400777433738E+03   -0.77922E-07   -0.67421E-06 30852   0.409E-02
   1 F= -.40077743E+03 E0= -.40077743E+03  d E =0.000000E+00
  in kB     -26.52555   -32.96699    -6.79525    -0.04357    -0.32670     0.16616
  largest force 105.6 meV/Å
point 14
DAV:   8    -0.400778333592E+03    0.42807E-06   -0.97752E-06 35052   0.389E-02
   1 F= -.40077833E+03 E0= -.40077833E+03  d E =0.000000E+00
  in kB     -26.82932   -33.05121    -7.01364    -0.09160    -0.32898     0.20093
  largest force 36.1 meV/Å
point 15
DAV:   7    -0.400778526550E+03   -0.22165E-05   -0.12089E-05 32640   0.249E-02
   1 F= -.40077853E+03 E0= -.40077853E+03  d E =0.000000E+00
  in kB     -26.60022   -33.01565    -6.86847    -0.08652    -0.32828     0.22952
  largest force 41.9 meV/Å
point 16
DAV:   7    -0.400778278793E+03    0.27385E-05   -0.98129E-06 33948   0.290E-02
   1 F= -.40077828E+03 E0= -.40077828E+03  d E =0.000000E+00
  in kB     -26.33907   -32.86329    -6.61927    -0.06478    -0.29866     0.21807
  largest force 36.8 meV/Å
point 17
DAV:   8    -0.400778525142E+03    0.19976E-06   -0.16899E-06 23076   0.258E-02
   1 F= -.40077853E+03 E0= -.40077853E+03  d E =0.000000E+00
  in kB     -26.54938   -32.96631    -6.81488    -0.07726    -0.30017     0.20581
  largest force 18.7 meV/Å
```

The last point's cell, positions and forces are:

```
  volume of cell :      650.88
      direct lattice vectors                 reciprocal lattice vectors
     6.073902546  0.002767083 -0.144356721     0.164916722 -0.000093386  0.011692153
     0.000907001  6.704638246  0.040757363     0.000289256  0.149059085  0.015027865
    -1.135280624 -1.610904002 16.000160841     0.001487176 -0.000380542  0.062566580

 POSITION                                       TOTAL-FORCE (eV/Angst)
 -----------------------------------------------------------------------------------
      1.71775      2.74074     10.55380        -0.003469     -0.001140      0.000099
      4.43627     -0.67299      9.75275        -0.000162      0.000505     -0.000148
      4.44639      2.68186      9.75393        -0.000014      0.000360     -0.000384
     -0.78842      0.67262     11.88159        -0.007452     -0.009269     -0.013356
      3.32772     -0.66135      7.74233         0.000049      0.000424     -0.000068
     -0.13833      4.68256     12.45381        -0.004510     -0.001479     -0.002498
      5.65621      6.06989      3.42471         0.000013      0.000383     -0.000246
      3.56275      2.71730      3.80876         0.000074      0.000387     -0.000297
     -0.51526      1.10988     12.41928         0.006789      0.010409      0.013993
      1.97982      2.72316      0.99206         0.000418      0.000079     -0.000204
      4.40013      1.02155      6.74288        -0.000180      0.000175     -0.000228
      5.39045      2.69372      7.69197         0.000116      0.000355      0.000014
      2.70103     -0.27615     13.31794         0.002534      0.003636     -0.007765
      0.48769      4.74230     12.85199         0.004968      0.001601      0.001962
      2.37628      4.35366      8.97113        -0.000210      0.000315      0.000082
      4.56142      1.03253      4.86517        -0.000162      0.000125     -0.000454
      2.59012      4.39815      2.82281         0.000045      0.000160     -0.000160
      3.56414      6.06746      3.82644        -0.000074      0.000331      0.000114
      1.30574      2.44921     13.14225         0.002575     -0.002531      0.004529
      2.58918      1.04543      2.81584        -0.000100      0.000448      0.000059
      0.97337      2.59030     10.55300         0.003571      0.001651     -0.000078
      1.77109     -0.64604     10.50416         0.002708      0.000716      0.000113
      0.34265      4.36379      8.97508         0.000144      0.000341     -0.000046
      0.34434      1.00986      8.95697         0.000191      0.000453      0.000050
      3.37750      3.94685     12.45270        -0.001425      0.001814      0.003260
      4.40435      4.37552      6.76235        -0.000224      0.000562     -0.000291
     -0.50200      2.83539     15.18389         0.004833      0.000931      0.001272
      0.50976      4.39841      2.40937        -0.000176      0.000146     -0.000312
     -0.44043     -0.47418     15.29065         0.001722      0.000464      0.000770
      3.68938      3.55519     11.89997         0.001916     -0.001751     -0.002948
      1.97645      6.09869      1.00736         0.000031      0.000454      0.000053
      3.32809      2.69205      7.75857         0.000183      0.000334     -0.000042
      2.37771      1.00881      8.94320        -0.000255      0.000447      0.000087
      1.65185      2.10375     13.70409        -0.002256      0.002512     -0.004679
      4.85723      2.81473     14.82590        -0.004525     -0.000312     -0.001670
      5.38960     -0.65798      7.67931         0.000011      0.000378      0.000065
      4.56127      4.38693      4.87943        -0.000190      0.000525     -0.000413
      5.65415      2.72046      3.41253         0.000029      0.000254     -0.000273
      0.51035      1.04955      2.39201        -0.000386      0.000448     -0.000308
      3.07808     -0.21830     12.67722        -0.002996     -0.004477      0.008055
      4.98199     -0.47664     14.78232        -0.001202      0.000399     -0.001321
      1.01333     -0.68629     10.53031        -0.002764     -0.000173     -0.000015
      4.59388      1.04428      2.95500        -0.001419     -0.001403      0.001907
      1.57782      6.07245      3.15801         0.000998     -0.001435      0.000588
      4.39577      1.01133      8.60241         0.001129     -0.000186      0.000111
      4.08045      6.05574      5.85246         0.003310     -0.001580     -0.000162
      1.33006      2.68876      8.27692         0.002366     -0.000757     -0.001631
      4.59320      4.39859      2.96642        -0.001862     -0.001312      0.000269
      1.57768      2.71999      3.14144        -0.001077     -0.001492      0.003330
      4.39539      4.36389      8.62250         0.000866     -0.000964      0.000458
      4.08342      2.70473      5.83148        -0.003955     -0.001618     -0.002963
      1.33134     -0.66370      8.25890         0.002600     -0.000907     -0.000177
      3.68070      6.10132      0.54350        -0.002141     -0.001756      0.000499
      1.47009      1.02746      5.73300         0.000264      0.002162     -0.000053
      3.68698      2.71765      0.54171        -0.002152      0.003942      0.001254
      1.47122      4.38228      5.75362         0.000885     -0.004087      0.000198
 -----------------------------------------------------------------------------------
    total drift:                               -0.005794      0.001181      0.011661
```

The stress that the unstrained cell keeps does work on any strain, which would favour one sign. So the strain energy is the energy less V₀ σ₀:ε, where ε is the whole strain of the relaxed cell. Together, the points are:

| misfit (%) | energy (meV/atom) | strain energy (meV/atom) | mean tension in the plane (GPa) | strain along the normal (%) | space group |
| --- | --- | --- | --- | --- | --- |
| -2.0 | 3.86 | 3.73 | -2.708 | 1.22 | P1 |
| 0.0 | 0.00 | 0.00 | 0.000 | 0.00 | P1 |
| 2.0 | 3.27 | 3.39 | 2.359 | -1.50 | P1 |

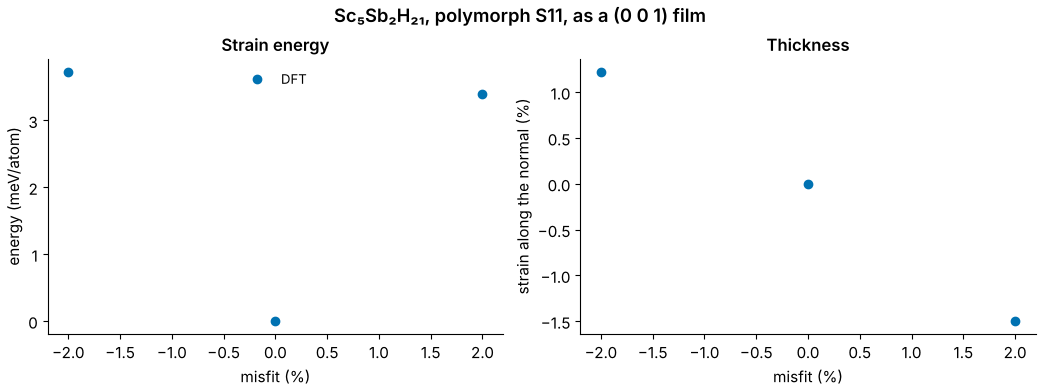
The strain energy of polymorph S11 when its (0 0 1) plane is stretched or squeezed equally in all directions (left), and its strain along the normal (right).

No elastic tensor was obtained for this structure, so its mechanical stability is untested.

Too few pressures are left for a fit.

### Runs that are left out

The relaxation at 2 GPa is left out, since its atoms were still moving when it stopped, with a force of 155 meV/Å. Its last point was:

```
DAV:   9    -0.400640819442E+03   -0.66205E-06   -0.19570E-06 26400   0.204E-02
   1 F= -.40064082E+03 E0= -.40064082E+03  d E =0.000000E+00
  in kB      13.80907    13.16218    12.73560    -0.33874    -0.29309    -0.07184
```

The last point's cell, positions and forces are:

```
  volume of cell :      561.55
      direct lattice vectors                 reciprocal lattice vectors
     5.886773622  0.007226038 -0.101280474     0.170076087 -0.000241535  0.011825343
     0.006304090  6.523735681  0.042580785     0.000091947  0.153180102  0.016273201
    -1.019407564 -1.553588546 14.629732598     0.001177156 -0.000447513  0.068388451

 POSITION                                       TOTAL-FORCE (eV/Angst)
 -----------------------------------------------------------------------------------
      1.68255      2.51998      9.94749         0.062436     -0.014150      0.001595
      4.28858     -0.68302      9.32107        -0.003880      0.001453      0.000587
      4.27853      2.63324      9.31975         0.000886     -0.000697      0.000154
     -0.65861      0.73845     11.17769         0.043593     -0.144775      0.032743
      3.25089     -0.63255      7.27183         0.000949      0.000805      0.001595
     -0.28349      4.46822     11.43190        -0.020493     -0.003866     -0.012299
      5.59166      5.91387      3.01829        -0.001078     -0.000974     -0.001458
      3.53934      2.64938      3.36653        -0.002402     -0.000034      0.002256
      5.05336      1.45847     10.96816        -0.052511      0.136900     -0.034151
      2.01966      2.66977      0.49625         0.001397     -0.002195     -0.000495
      4.32201      0.99558      6.33550         0.000395      0.000328     -0.000256
      5.24041      2.62319      7.26786        -0.000668      0.001775     -0.000536
      2.87343     -0.10758     11.97870        -0.063888      0.029463      0.117904
      0.35039      4.41013     11.81862         0.021459     -0.006297      0.011375
      2.30616      4.24513      8.50030        -0.000992      0.000217     -0.000716
      4.48788      1.00798      4.42068         0.000203      0.000107      0.001369
      2.61790      4.28750      2.31783        -0.000426     -0.001993     -0.000747
      3.54249      5.91072      3.38515         0.001899     -0.001133     -0.000632
      0.98089      2.19322     12.08586        -0.045354     -0.003929     -0.025200
      2.61487      1.02361      2.31205        -0.000235     -0.000670      0.000813
      0.95443      2.73365      9.93665        -0.067980      0.020491      0.000643
      1.65794     -0.57830      9.97694         0.002009      0.002999      0.000245
      0.36111      4.23870      8.51721        -0.002929     -0.000197      0.002757
      0.36264      0.98362      8.47511        -0.001840      0.001981     -0.000958
      3.18579      3.80807     11.76906        -0.023467      0.015864      0.054057
      4.33396      4.25906      6.33024        -0.001103      0.000038      0.001739
     -0.37877      2.77047     13.85744         0.040732      0.000317      0.032908
      0.58694      4.28750      1.87679        -0.000217     -0.001495      0.000194
     -0.25664     -0.40362     13.75390         0.119178     -0.021087      0.077264
      3.43834      3.45780     11.15907         0.026208     -0.018522     -0.060319
      1.98587      5.95592      0.51922        -0.000906     -0.000762      0.001170
      3.25579      2.61339      7.28813        -0.002302      0.000637     -0.001109
      2.30281      0.98211      8.51645        -0.001114      0.003194      0.000430
      1.63451      1.96145     12.34800         0.041874     -0.017020      0.018359
      4.90381      2.79178     13.32153        -0.037073     -0.000693     -0.026656
      5.23859     -0.64065      7.25145        -0.001208     -0.000472      0.001008
      4.49034      4.27171      4.43585        -0.000596     -0.000970     -0.000374
      5.58654      2.65471      3.00862         0.001356     -0.000262      0.001232
      0.58445      1.02787      1.85407        -0.000241     -0.000702     -0.000516
      3.21226     -0.27186     11.33735         0.062595     -0.041969     -0.113252
     -0.85033     -0.28818     13.32400        -0.114658      0.020144     -0.079349
      0.90949     -0.71011      9.95715        -0.007691      0.001287      0.000077
      4.56122      1.02313      2.52883         0.004097     -0.005054      0.006317
      1.62506      5.91527      2.66635         0.003858     -0.000333      0.003428
      4.27671      0.98309      8.19688        -0.000442      0.008551     -0.000631
      4.04074      5.89796      5.41726         0.009499      0.001948     -0.000025
      1.31106      2.61873      7.78689         0.003624      0.010704     -0.000351
      4.56177      4.28835      2.54248         0.002618      0.002311     -0.010678
      1.62334      2.65410      2.64604         0.005881      0.001288      0.003111
      4.27136      4.24594      8.17694        -0.000598      0.013478     -0.010185
      4.04018      2.63071      5.39489         0.002775      0.007749     -0.001082
      1.30636     -0.64632      7.77710         0.000856      0.010412      0.006404
      3.69899      5.94773      0.09863        -0.001492     -0.000132     -0.000085
      1.42999      1.00078      5.23427        -0.001891      0.019483      0.000606
      3.74200      2.65623      0.11940        -0.000148     -0.002407      0.002486
      1.43588      4.27140      5.25505        -0.000554     -0.021138     -0.002765
 -----------------------------------------------------------------------------------
    total drift:                                0.005402      0.026650      0.008390
```

The relaxation at 5 GPa is left out, since its atoms were still moving when it stopped, with a force of 479 meV/Å. Its last point was:

```
DAV:   9    -0.399694947596E+03   -0.12920E-05   -0.44097E-06 28500   0.317E-02
   1 F= -.39969495E+03 E0= -.39969495E+03  d E =0.000000E+00
  in kB      43.32422    43.49696    42.90319    -0.08797     0.39711     0.54166
```

The last point's cell, positions and forces are:

```
  volume of cell :      501.45
      direct lattice vectors                 reciprocal lattice vectors
     5.816928026 -0.004316759 -0.288975209     0.172875399 -0.000946006  0.019405946
     0.002575573  6.478021582  0.292847954     0.000688920  0.153844830  0.011569467
    -1.502559870 -0.996227890 13.336799206     0.003730652 -0.003398605  0.075146947

 POSITION                                       TOTAL-FORCE (eV/Angst)
 -----------------------------------------------------------------------------------
      1.84114      2.25119      9.34905         0.037127     -0.036913     -0.008601
      4.21302      5.79036      8.90313         0.005450     -0.005818      0.003985
      4.13522      2.60037      8.78083        -0.002260     -0.006825     -0.005848
     -0.31535      0.73874     10.35960         0.140842     -0.455580      0.049309
      3.14531      5.90122      6.92427        -0.004609     -0.003471      0.000324
      4.59477      5.42703     10.85037        -0.023790     -0.017361     -0.036723
      5.28914      6.06721      2.65136         0.004004      0.002405      0.002564
      3.28827      2.81746      2.89922         0.002829      0.002079     -0.001410
     -0.46385      1.45653     10.33495        -0.118860      0.448090     -0.017210
      1.63299      2.94394      0.18794        -0.001370      0.002806      0.001276
      4.18570      1.07331      5.75021         0.000397     -0.003607     -0.000737
     -0.71772      2.66312      7.00559        -0.003191     -0.005133      0.000248
      2.72530      0.80001     10.57827        -0.153882      0.145277      0.187988
     -0.69355      5.34300     11.65176        -0.007647      0.022912      0.061211
      2.22884      4.22477      8.04110        -0.000680     -0.004697     -0.000966
      4.26528      1.15484      3.83986         0.001574     -0.001650      0.007006
      2.33411      4.48069      1.95433         0.002066      0.005227     -0.002236
      3.28795      6.05753      3.04039         0.000772      0.001052      0.002028
     -0.11840      3.62269     10.54224        -0.140181      0.050171     -0.153520
      2.32818      1.24758      1.81377         0.003168      0.002544      0.002545
      1.17494      2.58505      9.48087        -0.045576      0.025484      0.017948
      1.50048     -0.52454      9.41715         0.140494      0.089521      0.015978
      0.31923      4.19786      8.19515        -0.004214     -0.004819     -0.002279
      0.32642      0.98881      7.96181        -0.000151     -0.007493     -0.001590
      2.69961      4.22626     10.69560         0.136461     -0.108506     -0.150595
      4.18669      4.31234      5.86501        -0.001196     -0.002503     -0.005919
     -1.28262      3.30490     12.75427         0.162410      0.082769      0.267232
      0.32155      4.50364      1.60112         0.002430      0.006058      0.001357
     -1.32661      0.60715     12.87315         0.010239     -0.010980      0.069910
      3.11274      3.85004     10.18553        -0.131996      0.093674      0.152233
      1.65391      6.16107      0.27106        -0.007053      0.009584      0.002753
      3.14933      2.64349      6.76698         0.000553     -0.003764     -0.000243
      2.22637      0.96068      7.91251         0.001516     -0.007990     -0.001927
      0.39587      3.37941     11.01873         0.136851     -0.023069      0.143056
      4.13163      3.12733     11.87571        -0.156834     -0.077325     -0.261858
     -0.71656      5.88717      7.13748        -0.001746     -0.002532     -0.001148
      4.26573      4.39773      3.98207         0.000905      0.000757      0.009914
      5.28399      2.82990      2.51159        -0.001914      0.004262     -0.000226
      0.32263      1.26359      1.48979         0.002317      0.001490     -0.001084
      3.18340      0.49522     10.07980         0.148558     -0.153185     -0.187860
      4.25221      0.70602     11.89137        -0.010430      0.037561     -0.066077
      0.89213      5.51409      9.66789        -0.131823     -0.092192     -0.014021
      4.26447      1.23223      1.96807        -0.010244      0.025774     -0.007426
      1.36440      6.08567      2.41104         0.012090      0.015229     -0.004744
      4.18116      1.00112      7.60630        -0.012453      0.003915     -0.023544
      3.88401      5.97653      5.03361         0.001241     -0.007448     -0.000263
      1.24134      2.62608      7.32167        -0.000586     -0.013312      0.001606
      4.26801      4.47365      2.10935        -0.007937     -0.007873     -0.046815
      1.36149      2.84949      2.28554         0.014490      0.013370     -0.009095
      4.16361      4.23833      7.70052        -0.005110     -0.024236      0.004928
      3.88732      2.73061      4.88349         0.007456      0.002329      0.001168
      1.22739      5.85746      7.49161        -0.000347     -0.019428     -0.003319
      1.84657      5.22048     13.13419         0.007115     -0.003056     -0.013425
      1.26360      1.11352      4.75150        -0.002678     -0.019343      0.013247
      1.80006      1.95693     12.99673         0.006290      0.015336      0.006366
      1.26748      4.35892      4.89688        -0.000886      0.020434      0.004530
 -----------------------------------------------------------------------------------
    total drift:                               -0.005831     -0.004357     -0.027085
```

The relaxation at 10 GPa is left out, since its atoms were still moving when it stopped, with a force of 466 meV/Å. By then one Sc–H contact had come from 4.74 Å at rest to a bond's 2.17, so the structure was rearranging. Its last point was:

```
DAV:   7    -0.397563527559E+03    0.13495E-05   -0.10351E-05 30585   0.457E-02
   1 F= -.39756353E+03 E0= -.39756353E+03  d E =0.000000E+00
  in kB      91.46337    90.57866    89.43992     0.16518    -0.86884    -0.59142
```

The last point's cell, positions and forces are:

```
  volume of cell :      455.80
      direct lattice vectors                 reciprocal lattice vectors
     5.711699188  0.003490197 -0.412416685     0.176886426 -0.000125473  0.025027159
    -0.002751573  6.440455409  0.051736621     0.001252109  0.155119212  0.018653623
    -1.770583874 -1.489673209 12.506626943     0.005827801 -0.000645825  0.080705737

 POSITION                                       TOTAL-FORCE (eV/Angst)
 -----------------------------------------------------------------------------------
      1.59859      2.29022      8.80352         0.091147     -0.076865     -0.013154
      3.59398     -0.70771      8.24987        -0.011758      0.013547      0.005559
      4.10610      2.52195      8.27169         0.017180     -0.000498      0.006046
     -0.58636      0.37526      9.54519        -0.007160     -0.007204     -0.002819
      2.86278     -0.68143      6.25814         0.000185     -0.001912      0.001239
     -0.79386      4.99198      9.67676         0.052047     -0.002533      0.019408
      5.11840      5.78512      2.06038        -0.002030     -0.000729      0.001198
      3.13413      2.57734      2.50257        -0.003846     -0.003760     -0.000320
     -0.63721      1.12115      9.61388         0.027674     -0.007812     -0.007276
     -0.27806      0.98887     12.25220        -0.016210     -0.007662      0.001894
      3.90309      0.92599      5.40796        -0.006405     -0.003551      0.001471
      4.76871      2.56375      6.19108        -0.010102      0.009909      0.007754
      2.89967      1.18558      9.45249         0.131499     -0.382538     -0.231278
     -0.24173      4.74476     10.13323        -0.051161     -0.014869     -0.041156
      1.94757      4.13211      7.41317         0.007607      0.000564      0.009524
      3.99389      0.94735      3.53895        -0.009488     -0.004018     -0.001642
      2.19985      4.18688      1.44262        -0.005209     -0.003194      0.001563
      3.11690      5.78384      2.52604        -0.006309      0.000216      0.000878
     -0.50828      2.88986     10.06909         0.150392     -0.131206      0.079434
      2.20961      0.96615      1.49605        -0.003635     -0.004327      0.001735
      0.96709      2.68957      8.93093        -0.108505      0.093733      0.037148
      1.48617     -0.42150      8.85555        -0.116849     -0.026508      0.001534
      0.13920      4.12615      7.68077         0.003507      0.001213     -0.000595
      0.12185      0.92503      7.48732        -0.021128      0.005224     -0.001505
      2.90701      4.28392      9.40221        -0.010058      0.031975     -0.015062
      3.87521      4.16617      5.41929         0.000727     -0.001926     -0.000171
      3.97669      2.54128     11.27547        -0.031119     -0.009520     -0.010991
      0.18170      4.19962      1.14511        -0.004158     -0.003534      0.002984
      4.05020     -0.51846     11.25230        -0.066562     -0.001044     -0.128559
      3.23611      3.60683      9.33331         0.021731     -0.016865      0.013299
     -0.22423      4.34200     12.28382        -0.004641     -0.001757      0.002144
      2.89256      2.53019      6.35928         0.007153      0.000456      0.002010
      1.93458      0.92269      7.38949         0.003359      0.004103     -0.003459
      0.05697      2.64141     10.50259        -0.169529      0.123576     -0.062990
      3.49728      2.29516     10.76202         0.011685      0.000819      0.029036
      4.74901     -0.69974      6.31471         0.003418      0.000984      0.005451
      4.00037      4.17698      3.53596         0.001543     -0.003198      0.003906
      5.12237      2.58356      2.00248        -0.004749     -0.000664     -0.004051
      0.18296      0.97232      1.12829        -0.001630     -0.003603     -0.000924
      3.04235      0.46141      9.21909        -0.080699      0.426898      0.162104
      3.67367     -0.62320     10.61495         0.058289     -0.008095      0.111448
      0.93754     -0.94302      8.91770         0.110031      0.041644      0.006411
      4.13207      0.96901      1.69393         0.001438      0.000147      0.005331
      1.23113      5.79174      1.86380         0.001714      0.011408      0.005744
      3.89088      0.91635      7.27509        -0.000198     -0.020937      0.036322
      3.59104      5.77181      4.51457        -0.000635      0.003946      0.000223
      0.97358      2.53955      6.80744         0.004124     -0.008502      0.005580
      4.11239      4.18355      1.67422         0.012881     -0.003042      0.004095
      1.23685      2.57473      1.84108         0.004230     -0.006170      0.007285
      3.87687      4.13288      7.26596        -0.004165      0.014517      0.008880
      3.62907      2.55545      4.50342        -0.005431     -0.003959      0.005185
      0.99342     -0.69408      6.78401        -0.004693      0.006256      0.014256
      1.49010      4.38062     11.87457         0.004930      0.011189     -0.011426
      0.99502      0.94857      4.33762         0.030610     -0.025313     -0.056079
      1.42841      1.02730     11.84764         0.014414     -0.014981     -0.021505
      1.00365      4.16333      4.35608        -0.005455      0.009972      0.006880
 -----------------------------------------------------------------------------------
    total drift:                                0.017345      0.018927     -0.014926
```

### How far to trust it

These runs follow this polymorph alone, in its own cell and symmetry, so they would miss most transitions.
